# The vibrations of RbYbAu3

The nominal charges in RbYbAu3 are Rb +1, Yb +2 and Au -1. These are the harmonic vibrations of its low states, in a learned interatomic potential.

## S1, at 0.0 meV/atom

Harmonic phonons, in a supercell of 40 atoms: the mean frequency is 2.43 THz and the highest 4.77 THz.
At Γ, in THz: 0.00 0.00 0.00 0.80 1.10 1.18 1.25 1.38 1.55 1.90 2.02 2.12 2.32 2.36 2.37 2.45 2.46 2.48 2.55 2.57 2.67 2.94 3.00 3.26 3.39 3.58 4.20 4.22 4.47 4.60
At the few wave vectors tested for instability, no mode lies below 0.3i THz.
The zero-point energy is 15.1 meV/atom. The vibrational free energy is -80.3 meV/atom at 300 K and -498.1 at 900 K, with entropies of 6.15 and 9.43 k per atom.

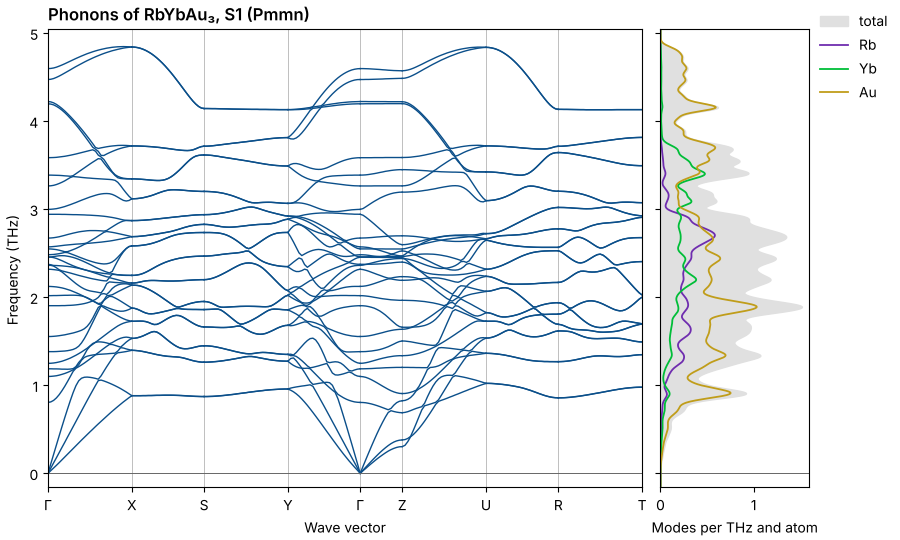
The phonon dispersion of S1, the lowest state, and its density of states by element, from finite displacements in a supercell of 320 atoms in the learned potential, with no splitting of longitudinal and transverse optical modes at Γ. No branch is imaginary. The top tenth of the frequency range, which ends near 4.9 THz, is 96% Au by kinetic energy, and the lowest 15% of the modes are 73% Au and 15% Rb.

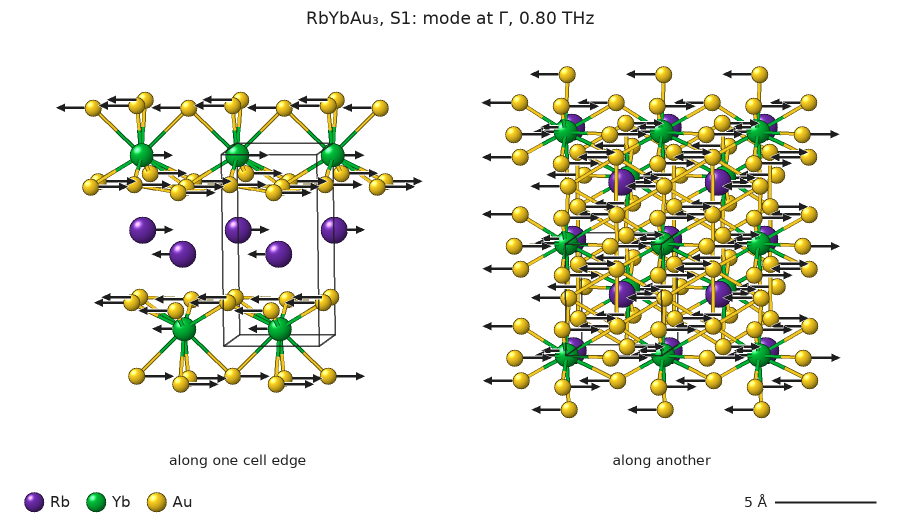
The lowest optical mode at Γ, in S1: 0.80 THz (27 cm⁻¹). By kinetic energy it is 84% Au and 12% Yb. The arrows give the atoms' displacements, much enlarged and seen along two edges of the cell. Those under 15% of the largest are left out.

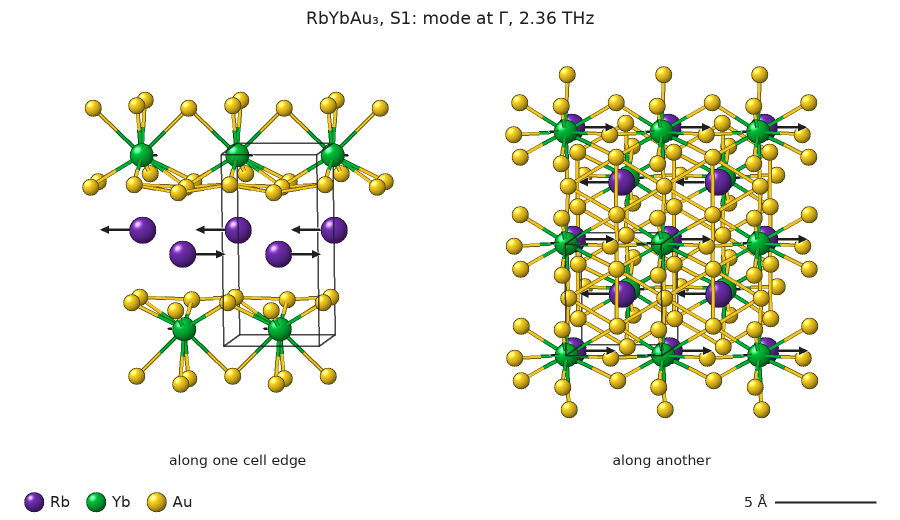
The mode at Γ in which Rb carries most of the motion, in S1: 2.36 THz (79 cm⁻¹). By kinetic energy it is 92% Rb. The arrows give the atoms' displacements, much enlarged and seen along two edges of the cell. Those under 15% of the largest are left out.

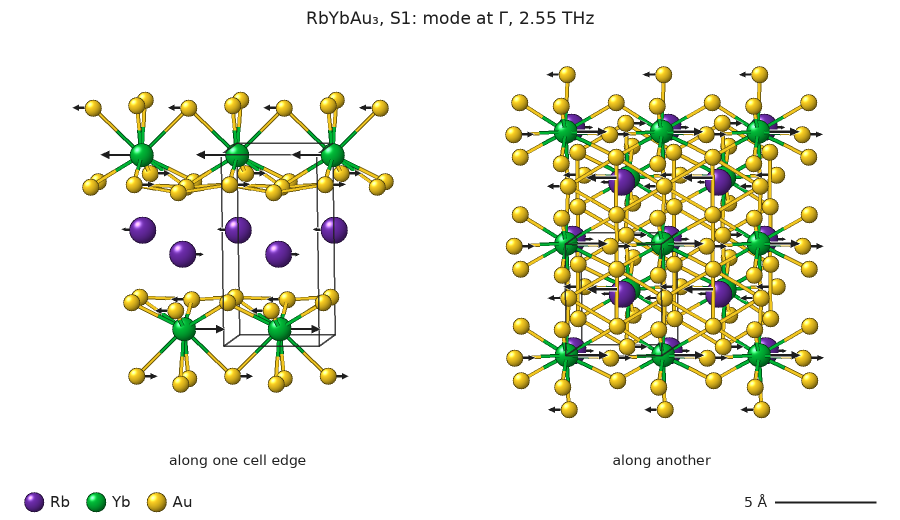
The mode at Γ in which Yb carries most of the motion, in S1: 2.55 THz (85 cm⁻¹). By kinetic energy it is 78% Yb and 19% Au. The arrows give the atoms' displacements, much enlarged and seen along two edges of the cell. Those under 15% of the largest are left out.

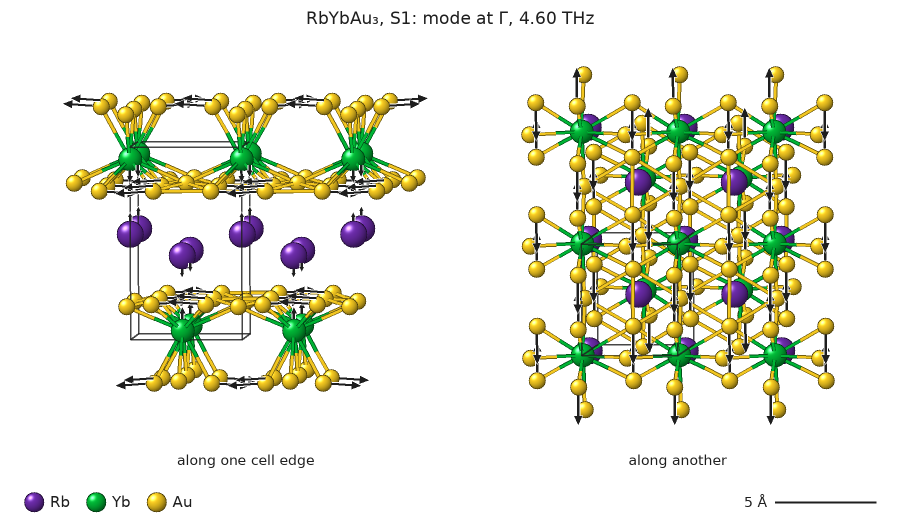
The highest mode at Γ, in S1: 4.60 THz (153 cm⁻¹). By kinetic energy it is 92% Au. The arrows give the atoms' displacements, much enlarged and seen along two edges of the cell. Those under 15% of the largest are left out.

## S2, at +11.7 meV/atom

Harmonic phonons, in a supercell of 40 atoms: the mean frequency is 2.31 THz and the highest 4.35 THz.
At Γ, in THz: 0.00 0.00 0.00 0.65 0.65 1.11 1.26 1.27 1.27 1.29 1.52 1.52 1.59 1.69 1.69 1.88 2.47 2.47 2.78 2.78 2.83 2.93 2.93 3.31 3.93 3.93 3.94 3.94 4.08 4.08
At the few wave vectors tested for instability, no mode lies below 0.3i THz.
The zero-point energy is 14.3 meV/atom. The vibrational free energy is -85.9 meV/atom at 300 K and -514.7 at 900 K, with entropies of 6.36 and 9.64 k per atom.

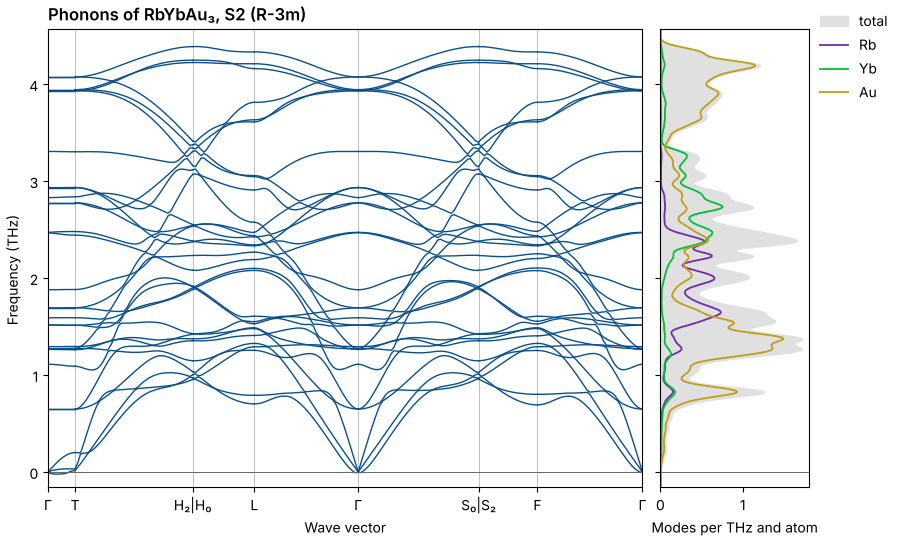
The phonon dispersion of S2, at +11.7 meV/atom, and its density of states by element, from finite displacements in a supercell of 320 atoms in the learned potential, with no splitting of longitudinal and transverse optical modes at Γ. No branch is imaginary by more than 0.1i THz. The top tenth of the frequency range, which ends near 4.4 THz, is 96% Au by kinetic energy, and the lowest 15% of the modes are 75% Au.

## S3, at +11.7 meV/atom

Harmonic phonons, in a supercell of 40 atoms: the mean frequency is 2.31 THz and the highest 4.36 THz.
At Γ, in THz: 0.00 0.00 0.00 0.65 0.65 1.12 1.27 1.27 1.27 1.30 1.52 1.52 1.59 1.69 1.70 1.88 2.47 2.48 2.78 2.78 2.83 2.93 2.94 3.31 3.93 3.93 3.94 3.94 4.08 4.08
At the few wave vectors tested for instability, no mode lies below 0.3i THz.
The zero-point energy is 14.3 meV/atom. The vibrational free energy is -85.8 meV/atom at 300 K and -514.5 at 900 K, with entropies of 6.36 and 9.64 k per atom.

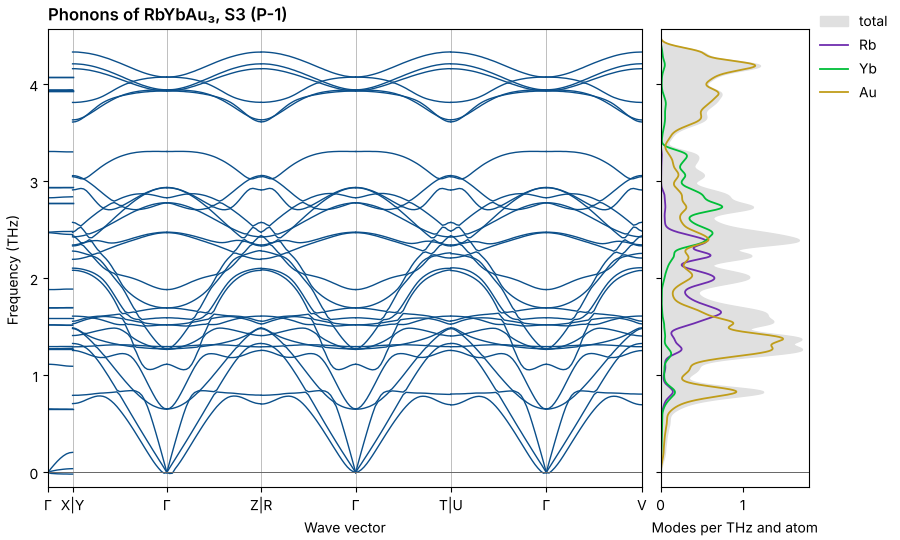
The phonon dispersion of S3, at +11.7 meV/atom, and its density of states by element, from finite displacements in a supercell of 320 atoms in the learned potential, with no splitting of longitudinal and transverse optical modes at Γ. No branch is imaginary. The top tenth of the frequency range, which ends near 4.4 THz, is 96% Au by kinetic energy, and the lowest 15% of the modes are 75% Au.
